# Bound pairs of defects: NaB4SbF16, polymorph S81

The nominal charges in NaB4SbF16 are Na +1, B +3, Sb +3 and F -1.

Defects of opposite charge attract, and two antisites that undo each other can sit side by side. So the cheapest neutral exchanges or pairs of vacancies were put in one cell and relaxed, the first on its chosen site and the second on the nearest site of its kind. A vacancy near its own interstitial wasn't tried. Such a pair may heal, but where it doesn't it can be much cheaper than the two apart. Such a cell is neutral, but its dipole still meets its images. That is taken away as for two point charges, of the size that the two have when apart, in the static permittivity, and half of it joins the error bar, taken at their nominal charges if those are larger.

The supercell of 88 atoms, the settings of VASP's r²SCAN+rVV10, the formation energy and the crystal's chemical potentials are those of the native point defects. There the perfect cell's energy was −672.0114 eV, and HSE06's band edges gave E_v = −3.315 eV and a gap of 7.42 eV.

## The F vacancy with the Na vacancy

The two sites are 2.30 Å apart in the perfect crystal. VASP printed this energy after each step of the relaxation, in eV, and then these last iterations.

```
   1 F= -.65471227E+03 E0= -.65471227E+03  d E =-.900047E-25
   1 F= -.65632898E+03 E0= -.65632898E+03  d E =-.656329E+03
   2 F= -.65554115E+03 E0= -.65554115E+03  d E =-.655541E+03
   3 F= -.65704555E+03 E0= -.65704555E+03  d E =-.657046E+03
   4 F= -.65618624E+03 E0= -.65618624E+03  d E =-.656186E+03
   5 F= -.65723330E+03 E0= -.65723330E+03  d E =-.657233E+03
   6 F= -.65725540E+03 E0= -.65725540E+03  d E =-.657255E+03
   7 F= -.65694185E+03 E0= -.65694185E+03  d E =-.656942E+03
   8 F= -.65741358E+03 E0= -.65741358E+03  d E =-.657414E+03
   9 F= -.65703539E+03 E0= -.65703539E+03  d E =-.657035E+03
  10 F= -.65748493E+03 E0= -.65748493E+03  d E =-.657485E+03
  11 F= -.65731631E+03 E0= -.65731631E+03  d E =-.657316E+03
  12 F= -.65752083E+03 E0= -.65752083E+03  d E =-.657521E+03
  13 F= -.65740609E+03 E0= -.65740609E+03  d E =-.657406E+03
  14 F= -.65755069E+03 E0= -.65755069E+03  d E =-.657551E+03
  15 F= -.65752716E+03 E0= -.65752716E+03  d E =-.657527E+03
  16 F= -.65756668E+03 E0= -.65756668E+03  d E =-.657567E+03
  17 F= -.65757518E+03 E0= -.65757518E+03  d E =-.657575E+03
  18 F= -.65753779E+03 E0= -.65753779E+03  d E =-.657538E+03
  19 F= -.65758948E+03 E0= -.65758948E+03  d E =-.657589E+03
  20 F= -.65758957E+03 E0= -.65758957E+03  d E =-.657590E+03
  21 F= -.65760166E+03 E0= -.65760166E+03  d E =-.657602E+03
  22 F= -.65759167E+03 E0= -.65759167E+03  d E =-.657592E+03
  23 F= -.65760793E+03 E0= -.65760793E+03  d E =-.657608E+03
  24 F= -.65758129E+03 E0= -.65758129E+03  d E =-.657581E+03
  25 F= -.65762406E+03 E0= -.65762406E+03  d E =-.657624E+03
  26 F= -.65762434E+03 E0= -.65762434E+03  d E =-.657624E+03
  27 F= -.65762908E+03 E0= -.65762908E+03  d E =-.657629E+03
  28 F= -.65762590E+03 E0= -.65762590E+03  d E =-.657626E+03
  29 F= -.65762674E+03 E0= -.65762674E+03  d E =-.657627E+03
  30 F= -.65762790E+03 E0= -.65762790E+03  d E =-.657628E+03
  31 F= -.65763477E+03 E0= -.65763477E+03  d E =-.657635E+03
  32 F= -.65763409E+03 E0= -.65763409E+03  d E =-.657634E+03
  33 F= -.65763923E+03 E0= -.65763923E+03  d E =-.657639E+03
  34 F= -.65763338E+03 E0= -.65763338E+03  d E =-.657633E+03
  35 F= -.65764153E+03 E0= -.65764153E+03  d E =-.657642E+03
  36 F= -.65763411E+03 E0= -.65763411E+03  d E =-.657634E+03
  37 F= -.65764766E+03 E0= -.65764766E+03  d E =-.657648E+03
  38 F= -.65763265E+03 E0= -.65763265E+03  d E =-.657633E+03
  39 F= -.65765134E+03 E0= -.65765134E+03  d E =-.657651E+03
  40 F= -.65763106E+03 E0= -.65763106E+03  d E =-.657631E+03
  41 F= -.65765383E+03 E0= -.65765383E+03  d E =-.657654E+03
  42 F= -.65765006E+03 E0= -.65765006E+03  d E =-.657650E+03
  43 F= -.65765500E+03 E0= -.65765500E+03  d E =-.657655E+03
  44 F= -.65764898E+03 E0= -.65764898E+03  d E =-.657649E+03
  45 F= -.65765642E+03 E0= -.65765642E+03  d E =-.657656E+03
  46 F= -.65765163E+03 E0= -.65765163E+03  d E =-.657652E+03
   1 F= -.65765151E+03 E0= -.65765151E+03  d E =-.530613E-12

       N       E                     dE             d eps       ncg     rms          rms(c)
DAV:   1    -0.657651520429E+03   -0.65765E+03   -0.24739E-04   304   0.873E-02    0.214E-02
DAV:   2    -0.657651506322E+03    0.14106E-04   -0.88366E-05   304   0.352E-02    0.167E-02
DAV:   3    -0.657651506254E+03    0.68205E-07   -0.51926E-05   304   0.352E-02    0.448E-03
DAV:   4    -0.657651506129E+03    0.12467E-06   -0.13864E-05   304   0.161E-02
   1 F= -.65765151E+03 E0= -.65765151E+03  d E =-.530613E-12

  free  energy   TOTEN  =      -657.65150613 eV
  energy  without entropy=     -657.65150613  energy(sigma->0) =     -657.65150613
```

With the other k-point the same atoms gave this.

```
   1 F= -.65764013E+03 E0= -.65764013E+03  d E =-.255034E-13
```

Among the native defects, the two relaxed states gave these values.

| State | E_defect − E_perfect (eV) | Far atoms' constant (V) | E_corr (eV) | E_f against the pure elements, at E_F = 0 (eV) |
|---|---|---|---|---|
| F vacancy at +1 | 5.956 | 0.080 | 0.152 | −0.06 |
| Na vacancy at −1 | 8.660 | 0.060 | 0.292 | 8.99 |

The pair's cell lies −657.6515 − (−672.0114) = 14.360 eV from the perfect one, and its largest force ended at 0.205 eV/Å. The relaxation and the second sampling of k took 47 min of wall time on 16 CPU cores. Far apart the two are cheapest at charges +1 and −1, where they cost (5.956) + (0.152) + (8.660) + (0.292) = 15.060 eV, counting each one's difference and its correction. Two such point charges attract by 0.769 eV among their images and by 0.743 eV alone, so +0.027 eV is added to the pair's cell. Their binding energy is 15.060 − (14.387) = 0.67 ± 0.31 eV, where a positive value means that they attract. The error bar covers the k-points, the corrections and the three relaxations, and leaves out strain between images and the functional. With the removed atoms returned to their reservoirs, the pair costs 1.01 eV when F-rich and 1.04 eV when F-poor.

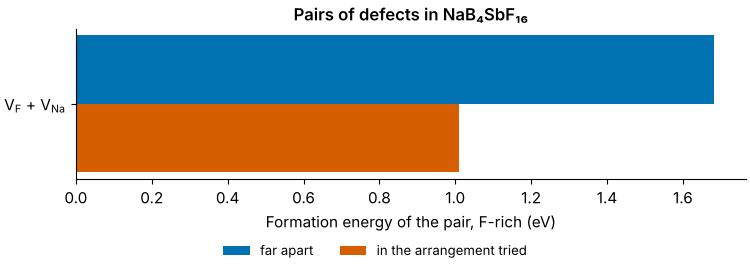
Each neutral pair's formation energy with its two defects far apart, and with the second on the nearest site of its kind to the first one's chosen site, which needn't be the closest pair in the crystal. The difference is their binding energy. A subscript is the site. The condition matters only to a pair of vacancies.

One arrangement of each pair was tried: the first defect on its chosen site, and the second on the nearest to that, which needn't be its own best. Another may bind more strongly.
